# Powder patterns and thermal motion: Mg5Zn8Sn5O4F28, polymorph F1

DFT here is VASP in r²SCAN+rVV10.

The nominal charges in Mg5Zn8Sn5O4F28 are Mg +2, Zn +2, Sn +2, O -2 and F -1.

The phonons here are calculated in the learned interatomic potential that was used for the structure search.

A powder pattern is how a laboratory would recognise the phase. The lines' places follow from the cell by Bragg's law, λ = 2d sin θ, and their strengths from the structure factor F = Σ f·exp(−2π² g·U·g)·exp(2πi g·r), summed over the atoms. Here g is the reciprocal vector of length 1/d, r an atom's place, U its tensor of mean square displacements, and f its scattering strength. For X-rays f starts at the atomic number and falls with sin θ/λ, and for neutrons it's a fixed length, which doesn't grow with the atomic number. Both come from standard tables for neutral, natural atoms. The wavelength is set to λ = 1.5406 Å (copper Kα₁) throughout.

Polymorph F1's values are those of ordering F1-1 (P1, 50 atoms) alone. It stands for 100% of the weight at 300 K, which is its own and that of any other orderings that weren't calculated and are assigned to it. It is periodic, so disorder among the sites isn't included.

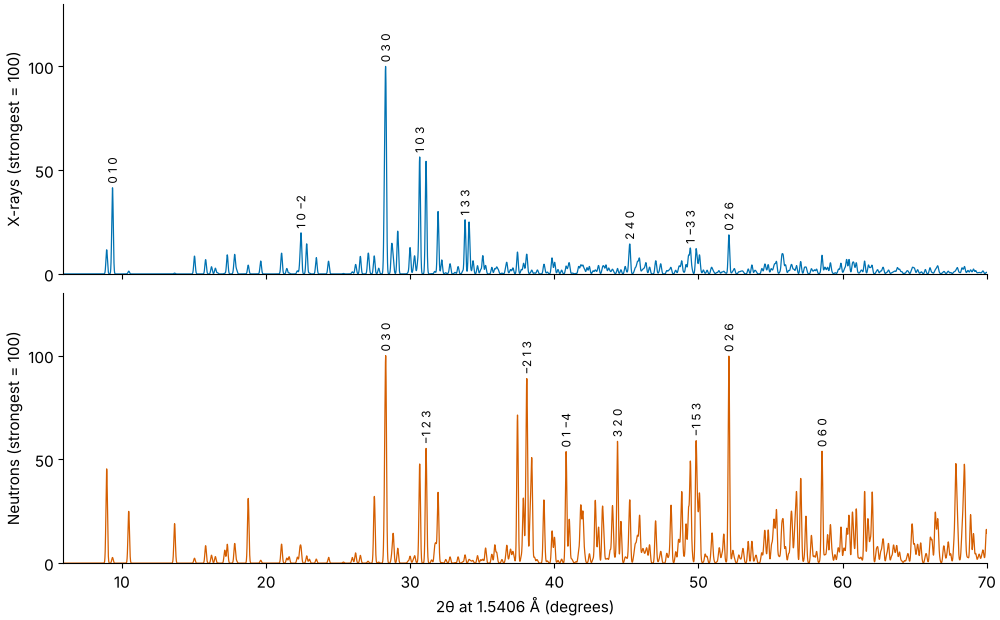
The calculated powder pattern of F1, for X-rays (top) and neutrons (bottom). Lines are given a full width of 0.12°, and some strong peaks are labelled, in the conventional cell of F1, by the reflection that adds the most at their top.

## Polymorph F1

DFT's static cell, in P1, has a = 6.460, b = 9.990 and c = 10.483 Å, with α = 70.9°, β = 89.7° and γ = 84.8°. The thermal strain comes from the learned potential's phonons in twelve strained cells. To first order it is the elastic compliance times Σ E·γ/V, where E is a mode's energy with its zero-point part, γ its Grüneisen tensor and V the volume. At 300 K that gives 0.75%, 1.27% and 0.39% along a, b and c. The cell then has a = 6.509, b = 10.117 and c = 10.524 Å, with α = 69.8°, β = 89.0° and γ = 84.5°, which is 1.7% larger in volume. The fractional coordinates are left as DFT's.

### Thermal motion

An atom of mass m has U = Σ E·e·e*/(m·ω²), averaged over the mesh's wave vectors and summed over the branches, where E is a mode's energy with its zero-point part and e the atom's part of its eigenvector. These come from the learned potential's harmonic phonons, on a mesh of 10×6×6. A finite mesh misses a little of the longest waves' motion. At 300 K the distinct sites have the following, in Å², with B = 8π²U for the mean.

| Element and Wyckoff letter | x | y | z | Least U | Middle | Greatest | Mean U | B |
| --- | --- | --- | --- | --- | --- | --- | --- | --- |
| O a | 0.7962 | 0.5959 | 0.3137 | 0.0085 | 0.0099 | 0.0143 | 0.0109 | 0.86 |
| O a | 0.4133 | 0.5407 | 0.8229 | 0.0077 | 0.0092 | 0.0106 | 0.0092 | 0.72 |
| O a | 0.3616 | 0.5393 | 0.5009 | 0.0083 | 0.0118 | 0.0359 | 0.0187 | 1.47 |
| O a | 0.1928 | 0.3720 | 0.7283 | 0.0071 | 0.0086 | 0.0121 | 0.0093 | 0.73 |
| F a | 0.8554 | 0.5029 | 0.1100 | 0.0076 | 0.0148 | 0.0175 | 0.0133 | 1.05 |
| F a | 0.8692 | 0.4861 | 0.8656 | 0.0080 | 0.0121 | 0.0166 | 0.0122 | 0.97 |
| F a | 0.6001 | 0.3313 | 0.3436 | 0.0075 | 0.0151 | 0.0222 | 0.0150 | 1.18 |
| F a | 0.2001 | 0.3724 | 0.0443 | 0.0067 | 0.0113 | 0.0176 | 0.0119 | 0.94 |
| F a | 0.3985 | 0.1269 | 0.2736 | 0.0080 | 0.0124 | 0.0142 | 0.0115 | 0.91 |
| F a | 0.4061 | 0.1173 | 0.9720 | 0.0074 | 0.0122 | 0.0130 | 0.0109 | 0.86 |
| F a | 0.7460 | 0.0197 | 0.1600 | 0.0066 | 0.0106 | 0.0144 | 0.0106 | 0.83 |
| F a | 0.9339 | 0.2245 | 0.2391 | 0.0082 | 0.0120 | 0.0155 | 0.0119 | 0.94 |
| F a | 0.8470 | 0.8039 | 0.7325 | 0.0106 | 0.0144 | 0.0264 | 0.0172 | 1.35 |
| F a | 0.4360 | 0.5441 | 0.1211 | 0.0093 | 0.0125 | 0.0178 | 0.0132 | 1.04 |
| F a | 0.5947 | 0.3138 | 0.0555 | 0.0070 | 0.0109 | 0.0132 | 0.0103 | 0.82 |
| F a | 0.1545 | 0.9598 | 0.8887 | 0.0072 | 0.0140 | 0.0224 | 0.0145 | 1.15 |
| F a | 0.4784 | 0.8452 | 0.0901 | 0.0080 | 0.0122 | 0.0143 | 0.0115 | 0.91 |
| F a | 0.4735 | 0.7706 | 0.6030 | 0.0090 | 0.0158 | 0.0310 | 0.0186 | 1.47 |
| F a | 0.9454 | 0.2068 | 0.9456 | 0.0077 | 0.0113 | 0.0156 | 0.0116 | 0.91 |
| F a | 0.5282 | 0.7493 | 0.9045 | 0.0080 | 0.0113 | 0.0521 | 0.0238 | 1.88 |
| F a | 0.1843 | 0.3917 | 0.3102 | 0.0079 | 0.0145 | 0.0214 | 0.0146 | 1.15 |
| F a | 0.7671 | 0.5618 | 0.6160 | 0.0102 | 0.0138 | 0.0207 | 0.0149 | 1.18 |
| F a | 0.7387 | 0.9952 | 0.8853 | 0.0075 | 0.0112 | 0.0170 | 0.0119 | 0.94 |
| F a | 0.7150 | 0.0169 | 0.4660 | 0.0092 | 0.0110 | 0.0211 | 0.0137 | 1.09 |
| F a | 0.5015 | 0.0039 | 0.6898 | 0.0113 | 0.0165 | 0.0224 | 0.0167 | 1.32 |
| F a | 0.6267 | 0.2935 | 0.7475 | 0.0081 | 0.0159 | 0.0189 | 0.0143 | 1.13 |
| F a | 0.9121 | 0.7954 | 0.0904 | 0.0079 | 0.0133 | 0.0169 | 0.0127 | 1.00 |
| F a | 0.9375 | 0.8071 | 0.3888 | 0.0102 | 0.0148 | 0.0426 | 0.0225 | 1.78 |
| F a | 0.9620 | 0.3385 | 0.5318 | 0.0103 | 0.0193 | 0.0287 | 0.0194 | 1.53 |
| F a | 0.4827 | 0.8453 | 0.3470 | 0.0092 | 0.0144 | 0.0189 | 0.0142 | 1.12 |
| F a | 0.1349 | 0.0043 | 0.4739 | 0.0083 | 0.0145 | 0.0253 | 0.0161 | 1.27 |
| F a | 0.1423 | 0.9813 | 0.1714 | 0.0066 | 0.0117 | 0.0165 | 0.0116 | 0.92 |
| Mg a | 0.4063 | 0.3324 | 0.2034 | 0.0075 | 0.0082 | 0.0092 | 0.0083 | 0.66 |
| Mg a | 0.8931 | 0.3392 | 0.0464 | 0.0070 | 0.0081 | 0.0089 | 0.0080 | 0.63 |
| Mg a | 0.4473 | 0.9992 | 0.1681 | 0.0066 | 0.0085 | 0.0106 | 0.0086 | 0.68 |
| Mg a | 0.4498 | 0.9573 | 0.8889 | 0.0070 | 0.0095 | 0.0126 | 0.0097 | 0.77 |
| Mg a | 0.9496 | 0.0013 | 0.0155 | 0.0071 | 0.0079 | 0.0085 | 0.0078 | 0.62 |
| Zn a | 0.9355 | 0.0172 | 0.3204 | 0.0078 | 0.0086 | 0.0107 | 0.0090 | 0.71 |
| Zn a | 0.4076 | 0.3279 | 0.8831 | 0.0068 | 0.0087 | 0.0122 | 0.0093 | 0.73 |
| Zn a | 0.6604 | 0.6491 | 0.7644 | 0.0082 | 0.0091 | 0.0109 | 0.0094 | 0.74 |
| Zn a | 0.6700 | 0.6681 | 0.1263 | 0.0067 | 0.0095 | 0.0201 | 0.0121 | 0.96 |
| Zn a | 0.4292 | 0.9687 | 0.4734 | 0.0079 | 0.0092 | 0.0213 | 0.0128 | 1.01 |
| Zn a | 0.9003 | 0.3546 | 0.7369 | 0.0064 | 0.0122 | 0.0176 | 0.0121 | 0.95 |
| Zn a | 0.8773 | 0.3881 | 0.3329 | 0.0068 | 0.0094 | 0.0132 | 0.0098 | 0.77 |
| Zn a | 0.6075 | 0.6382 | 0.4406 | 0.0087 | 0.0125 | 0.0176 | 0.0129 | 1.02 |
| Sn a | 0.8383 | 0.0253 | 0.6694 | 0.0080 | 0.0124 | 0.0151 | 0.0118 | 0.93 |
| Sn a | 0.2265 | 0.6307 | 0.9458 | 0.0084 | 0.0108 | 0.0184 | 0.0125 | 0.99 |
| Sn a | 0.3261 | 0.3181 | 0.5590 | 0.0096 | 0.0107 | 0.0219 | 0.0140 | 1.11 |
| Sn a | 0.0920 | 0.6809 | 0.2837 | 0.0101 | 0.0113 | 0.0180 | 0.0131 | 1.04 |
| Sn a | 0.1974 | 0.6091 | 0.6455 | 0.0085 | 0.0105 | 0.0126 | 0.0106 | 0.83 |

| T (K) | Mean U of O | Mean U of F | Mean U of Mg | Mean U of Zn | Mean U of Sn |
| --- | --- | --- | --- | --- | --- |
| 0 | 0.0033 | 0.0042 | 0.0026 | 0.0020 | 0.0017 |
| 100 | 0.0054 | 0.0062 | 0.0039 | 0.0041 | 0.0044 |
| 200 | 0.0086 | 0.0101 | 0.0061 | 0.0074 | 0.0084 |
| 300 | 0.0120 | 0.0143 | 0.0085 | 0.0109 | 0.0124 |
| 400 | 0.0156 | 0.0187 | 0.0110 | 0.0144 | 0.0165 |
| 600 | 0.0229 | 0.0276 | 0.0162 | 0.0215 | 0.0247 |
| 900 | 0.0340 | 0.0411 | 0.0241 | 0.0322 | 0.0369 |

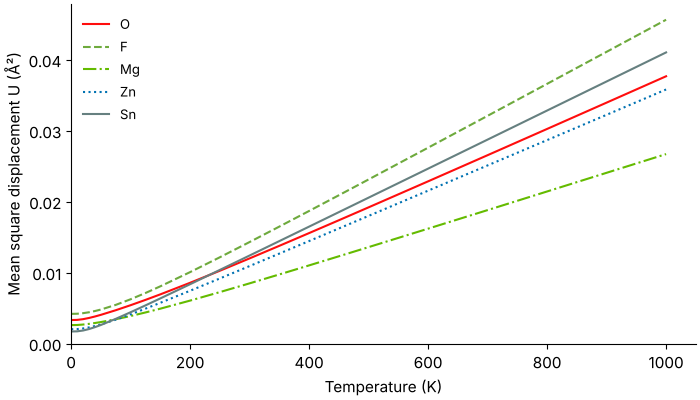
The harmonic mean square displacement along one direction in F1, averaged over directions and over each element's atoms. What remains at 0 K is zero-point motion.

### The strongest X-ray line, worked through

For 0 3 0, d = 3.1498 Å, so 2θ = 28.31° and sin θ/λ = 0.1587 per Å. Each element's sum is over its atoms in the calculated cell of 50, and holds their phases and thermal factors.

| Element | f (electrons) | Sum, real part | Imaginary part |
| --- | --- | --- | --- |
| O | 6.33 | −0.463 | −1.641 |
| F | 7.42 | 0.821 | 1.827 |
| Mg | 9.34 | 4.609 | −0.606 |
| Zn | 25.79 | 6.879 | 0.099 |
| Sn | 42.77 | 3.963 | −1.042 |

Adding f times each sum gives |F| = 395.6 electrons. The line's strength is |F|² times the number of equivalent reflections, 2, times the Lorentz and polarisation factor (1 + cos²2θ)/(sin²θ·cos θ) = 30.6. Neutrons have the same form without the factor 1 + cos²2θ.

### Lines

From 2θ = 3.1° to 70°, 433 distinct reflections reach 1% of the strongest for X-rays or for neutrons. These are the 150 strongest. Reflections that overlap are listed apart.

| h k l | d (Å) | 2θ (°) | Equivalents | X-ray F (electrons) | X-ray strength (strongest = 100) | Neutron F (fm) | Neutron strength (strongest = 100) |
| --- | --- | --- | --- | --- | --- | --- | --- |
| 0 0 1 | 9.8744 | 8.95 | 2 | 45.5 | 14.0 | 21.2 | 46.3 |
| 0 1 0 | 9.4494 | 9.35 | 2 | 89.7 | 50.1 | 5.4 | 2.8 |
| 0 1 1 | 8.4373 | 10.48 | 2 | 18.2 | 1.6 | 18.4 | 25.4 |
| 1 0 0 | 6.4776 | 13.66 | 2 | 12.9 | 0.5 | 20.9 | 19.4 |
| 0 1 −1 | 5.8861 | 15.04 | 2 | 66.1 | 10.4 | 8.1 | 2.4 |
| 1 1 0 | 5.6003 | 15.81 | 2 | 62.3 | 8.3 | 16.1 | 8.6 |
| 0 1 2 | 5.1704 | 17.14 | 2 | 14.6 | 0.4 | 14.9 | 6.4 |
| 1 −1 0 | 5.1178 | 17.31 | 2 | 79.0 | 11.1 | 18.2 | 9.3 |
| −1 1 1 | 4.9707 | 17.83 | 2 | 77.8 | 10.1 | 18.7 | 9.2 |
| 0 2 0 | 4.7247 | 18.77 | 2 | 58.2 | 5.1 | 36.5 | 31.8 |
| 1 1 −1 | 4.5178 | 19.63 | 2 | 73.9 | 7.5 | 8.0 | 1.4 |
| 1 −1 1 | 4.2108 | 21.08 | 2 | 99.1 | 11.7 | 21.6 | 8.9 |
| −1 1 2 | 3.9753 | 22.35 | 2 | 60.8 | 3.9 | 18.6 | 5.9 |
| 1 0 −2 | 3.9607 | 22.43 | 2 | 147.9 | 22.8 | 19.8 | 6.6 |
| 1 0 2 | 3.8935 | 22.82 | 2 | 131.9 | 17.5 | 14.8 | 3.6 |
| −1 2 1 | 3.7847 | 23.49 | 2 | 85.5 | 6.9 | 10.8 | 1.8 |
| 0 3 1 | 3.3553 | 26.54 | 2 | 117.9 | 10.2 | 17.7 | 3.8 |
| 0 0 3 | 3.2915 | 27.07 | 2 | 94.5 | 6.3 | 8.3 | 0.8 |
| 0 2 3 | 3.2853 | 27.12 | 2 | 103.5 | 7.5 | 4.1 | 0.2 |
| 2 0 0 | 3.2388 | 27.52 | 2 | 97.4 | 6.4 | 51.9 | 30.6 |
| 2 1 0 | 3.1586 | 28.23 | 2 | 292.1 | 54.9 | 52.9 | 30.3 |
| 0 3 0 | 3.1498 | 28.31 | 2 | 395.6 | 100.0 | 90.9 | 88.9 |
| 1 1 3 | 3.1064 | 28.71 | 2 | 146.5 | 13.3 | 15.5 | 2.5 |
| 2 0 −1 | 3.0938 | 28.83 | 2 | 85.9 | 4.5 | 31.2 | 10.1 |
| −1 1 3 | 3.0629 | 29.13 | 2 | 160.3 | 15.5 | 21.6 | 4.8 |
| 2 0 1 | 3.0614 | 29.15 | 2 | 126.7 | 9.6 | 16.0 | 2.6 |
| 2 −1 0 | 2.9771 | 29.99 | 2 | 143.0 | 11.6 | 10.5 | 1.1 |
| 1 3 0 | 2.9465 | 30.31 | 2 | 129.0 | 9.2 | 17.2 | 2.8 |
| 2 1 −1 | 2.9262 | 30.53 | 2 | 109.6 | 6.5 | 6.4 | 0.4 |
| 1 0 3 | 2.9136 | 30.66 | 2 | 354.7 | 67.8 | 72.5 | 48.7 |
| −1 2 3 | 2.8734 | 31.10 | 2 | 352.0 | 64.7 | 77.9 | 54.8 |
| 0 1 −3 | 2.8202 | 31.70 | 2 | 53.0 | 1.4 | 28.3 | 7.0 |
| 0 3 3 | 2.8124 | 31.79 | 2 | 21.5 | 0.2 | 29.7 | 7.6 |
| 2 2 0 | 2.8002 | 31.94 | 2 | 271.0 | 36.3 | 63.5 | 34.6 |
| −1 3 2 | 2.7784 | 32.19 | 2 | 129.2 | 8.1 | 5.9 | 0.3 |
| 1 3 3 | 2.6493 | 33.81 | 2 | 268.8 | 31.5 | 22.9 | 4.1 |
| 1 1 −3 | 2.6284 | 34.08 | 2 | 264.6 | 30.0 | 15.2 | 1.7 |
| −2 2 1 | 2.6077 | 34.36 | 2 | 133.2 | 7.5 | 5.4 | 0.2 |
| 2 −2 0 | 2.5589 | 35.04 | 2 | 161.8 | 10.6 | 16.2 | 1.9 |
| 1 −1 3 | 2.5452 | 35.23 | 2 | 108.1 | 4.7 | 31.8 | 7.2 |
| 0 4 1 | 2.5015 | 35.87 | 2 | 88.7 | 3.0 | 35.7 | 8.8 |
| 1 −3 1 | 2.4463 | 36.71 | 2 | 127.4 | 5.9 | 35.3 | 8.3 |
| 1 2 4 | 2.4298 | 36.97 | 2 | 82.6 | 2.4 | 31.1 | 6.3 |
| 2 1 3 | 2.3998 | 37.45 | 2 | 185.1 | 11.9 | 106.4 | 72.5 |
| 2 3 0 | 2.3753 | 37.85 | 2 | 78.6 | 2.1 | 65.0 | 26.5 |
| −1 2 4 | 2.3733 | 37.88 | 2 | 112.9 | 4.3 | 31.8 | 6.3 |
| 2 2 3 | 2.3654 | 38.01 | 2 | 66.3 | 1.5 | 34.4 | 7.4 |
| 0 4 0 | 2.3623 | 38.06 | 2 | 104.7 | 3.7 | 61.6 | 23.6 |
| −2 1 3 | 2.3598 | 38.10 | 2 | 151.7 | 7.7 | 105.0 | 68.4 |
| 0 2 −3 | 2.3469 | 38.32 | 2 | 33.3 | 0.4 | 63.2 | 24.5 |
| 0 4 3 | 2.3402 | 38.44 | 2 | 81.6 | 2.2 | 90.2 | 49.7 |
| 1 0 4 | 2.2933 | 39.25 | 2 | 74.2 | 1.7 | 41.1 | 9.9 |
| 1 4 0 | 2.2916 | 39.28 | 2 | 104.4 | 3.4 | 60.6 | 21.5 |
| 1 4 3 | 2.2616 | 39.83 | 2 | 132.7 | 5.4 | 9.7 | 0.5 |
| −1 4 1 | 2.2606 | 39.85 | 2 | 106.9 | 3.5 | 50.6 | 14.7 |
| −2 2 3 | 2.2516 | 40.01 | 2 | 92.7 | 2.6 | 46.9 | 12.5 |
| 0 1 −4 | 2.2090 | 40.82 | 2 | 125.0 | 4.5 | 99.9 | 54.7 |
| −1 3 4 | 2.1977 | 41.04 | 2 | 143.5 | 5.9 | 62.3 | 21.1 |
| 3 0 0 | 2.1592 | 41.80 | 2 | 87.3 | 2.1 | 49.7 | 13.0 |
| 2 −3 0 | 2.1566 | 41.85 | 2 | 113.6 | 3.5 | 59.9 | 18.8 |
| 3 1 0 | 2.1504 | 41.98 | 2 | 127.9 | 4.4 | 67.7 | 23.9 |
| 0 4 4 | 2.1093 | 42.84 | 2 | 91.4 | 2.2 | 76.8 | 29.7 |
| 0 2 5 | 2.0983 | 43.07 | 2 | 131.1 | 4.4 | 57.5 | 16.5 |
| 1 4 −1 | 2.0862 | 43.34 | 2 | 113.1 | 3.2 | 71.7 | 25.3 |
| 2 −1 3 | 2.0821 | 43.43 | 2 | 81.3 | 1.7 | 43.6 | 9.3 |
| 3 −1 0 | 2.0622 | 43.87 | 2 | 70.5 | 1.2 | 35.2 | 6.0 |
| 2 2 4 | 2.0550 | 44.03 | 2 | 76.5 | 1.4 | 66.5 | 21.2 |
| −2 3 3 | 2.0527 | 44.08 | 2 | 58.3 | 0.8 | 36.4 | 6.3 |
| 3 2 0 | 2.0395 | 44.38 | 2 | 115.6 | 3.2 | 112.4 | 59.7 |
| −2 1 4 | 2.0292 | 44.62 | 2 | 101.6 | 2.4 | 66.1 | 20.5 |
| 2 −3 1 | 2.0056 | 45.17 | 2 | 156.8 | 5.6 | 45.0 | 9.3 |
| 2 4 0 | 2.0027 | 45.24 | 2 | 255.2 | 14.9 | 76.9 | 27.0 |
| 0 5 1 | 1.9873 | 45.61 | 2 | 71.2 | 1.1 | 36.7 | 6.1 |
| 3 2 2 | 1.9798 | 45.79 | 2 | 133.7 | 4.0 | 36.9 | 6.1 |
| 0 0 5 | 1.9749 | 45.91 | 2 | 144.7 | 4.6 | 64.9 | 18.8 |
| 0 2 −4 | 1.9311 | 47.02 | 2 | 161.0 | 5.4 | 65.8 | 18.5 |
| 0 4 −2 | 1.8916 | 48.06 | 2 | 86.2 | 1.5 | 44.6 | 8.2 |
| 0 5 0 | 1.8899 | 48.11 | 2 | 104.2 | 2.2 | 73.3 | 22.1 |
| −1 5 2 | 1.8719 | 48.60 | 2 | 77.9 | 1.2 | 43.6 | 7.7 |
| 1 5 0 | 1.8631 | 48.84 | 2 | 144.4 | 4.0 | 83.0 | 27.7 |
| 3 1 3 | 1.8527 | 49.14 | 2 | 165.8 | 5.2 | 69.3 | 19.1 |
| 3 2 3 | 1.8466 | 49.31 | 2 | 228.5 | 9.8 | 76.5 | 23.1 |
| 1 −3 3 | 1.8420 | 49.44 | 2 | 264.5 | 13.1 | 109.6 | 47.2 |
| −1 5 3 | 1.8286 | 49.83 | 2 | 260.9 | 12.5 | 117.0 | 53.2 |
| −3 1 3 | 1.8251 | 49.93 | 2 | 147.7 | 4.0 | 48.6 | 9.1 |
| 1 −2 4 | 1.8242 | 49.96 | 2 | 53.7 | 0.5 | 55.0 | 11.7 |
| 3 0 −3 | 1.8203 | 50.07 | 2 | 227.4 | 9.4 | 89.8 | 31.1 |
| 3 0 3 | 1.7909 | 50.95 | 2 | 112.9 | 2.2 | 59.1 | 13.1 |
| −3 2 3 | 1.7649 | 51.76 | 2 | 86.9 | 1.3 | 61.5 | 13.8 |
| 0 2 6 | 1.7538 | 52.11 | 2 | 366.4 | 22.3 | 166.6 | 100.0 |
| −2 4 4 | 1.7129 | 53.45 | 2 | 102.8 | 1.7 | 41.0 | 5.8 |
| 2 5 0 | 1.7054 | 53.70 | 2 | 182.9 | 5.2 | 54.8 | 10.3 |
| 0 3 −4 | 1.6812 | 54.54 | 2 | 85.4 | 1.1 | 44.3 | 6.6 |
| −2 3 5 | 1.6790 | 54.62 | 2 | 60.4 | 0.5 | 44.4 | 6.6 |
| 3 1 4 | 1.6728 | 54.84 | 2 | 171.7 | 4.4 | 69.3 | 15.9 |
| 1 6 2 | 1.6635 | 55.17 | 2 | 86.0 | 1.1 | 43.7 | 6.3 |
| 0 6 3 | 1.6617 | 55.23 | 2 | 105.8 | 1.6 | 59.5 | 11.6 |
| −3 1 4 | 1.6599 | 55.30 | 2 | 159.9 | 3.7 | 50.1 | 8.2 |
| −3 3 3 | 1.6569 | 55.41 | 2 | 123.6 | 2.2 | 57.3 | 10.7 |
| 3 4 3 | 1.6568 | 55.41 | 2 | 162.2 | 3.8 | 60.5 | 11.9 |
| 1 6 3 | 1.6468 | 55.78 | 2 | 229.5 | 7.5 | 67.6 | 14.8 |
| 1 4 −3 | 1.6441 | 55.88 | 2 | 246.9 | 8.6 | 74.7 | 18.0 |
| −3 2 4 | 1.6300 | 56.40 | 2 | 153.9 | 3.3 | 70.4 | 15.7 |
| 2 −3 3 | 1.6280 | 56.48 | 2 | 171.3 | 4.1 | 76.1 | 18.3 |
| 4 1 0 | 1.6224 | 56.69 | 2 | 54.8 | 0.4 | 69.9 | 15.4 |
| 4 0 0 | 1.6194 | 56.81 | 2 | 178.8 | 4.4 | 100.6 | 31.8 |
| −2 5 3 | 1.6124 | 57.08 | 2 | 190.2 | 4.9 | 91.9 | 26.3 |
| 4 1 1 | 1.6116 | 57.10 | 2 | 108.1 | 1.6 | 46.9 | 6.8 |
| 3 0 4 | 1.6111 | 57.12 | 2 | 88.2 | 1.0 | 62.0 | 11.9 |
| 1 −3 4 | 1.6028 | 57.45 | 2 | 123.2 | 2.0 | 78.9 | 19.2 |
| 4 0 1 | 1.5935 | 57.81 | 2 | 96.3 | 1.2 | 42.6 | 5.5 |
| 3 4 −1 | 1.5929 | 57.84 | 2 | 116.7 | 1.8 | 51.8 | 8.2 |
| 0 6 0 | 1.5749 | 58.56 | 2 | 213.4 | 5.8 | 97.4 | 28.4 |
| −1 6 3 | 1.5749 | 58.57 | 2 | 141.9 | 2.6 | 62.8 | 11.8 |
| 3 1 −4 | 1.5746 | 58.58 | 2 | 126.2 | 2.0 | 67.0 | 13.4 |
| 3 4 4 | 1.5653 | 58.96 | 2 | 124.9 | 2.0 | 63.1 | 11.8 |
| 4 1 2 | 1.5606 | 59.15 | 2 | 214.3 | 5.7 | 71.4 | 15.0 |
| 2 3 6 | 1.5435 | 59.88 | 2 | 201.9 | 4.9 | 57.2 | 9.5 |
| 3 −2 3 | 1.5432 | 59.89 | 2 | 94.9 | 1.1 | 53.3 | 8.2 |
| 0 1 −6 | 1.5342 | 60.28 | 2 | 234.8 | 6.6 | 65.5 | 12.3 |
| 0 5 6 | 1.5304 | 60.44 | 2 | 225.6 | 6.0 | 65.9 | 12.4 |
| −3 4 3 | 1.5252 | 60.67 | 2 | 138.9 | 2.3 | 62.4 | 11.1 |
| −1 6 4 | 1.5250 | 60.68 | 2 | 148.1 | 2.6 | 65.2 | 12.0 |
| 3 5 3 | 1.5189 | 60.95 | 2 | 232.3 | 6.3 | 96.6 | 26.3 |
| 3 3 5 | 1.5066 | 61.50 | 2 | 143.4 | 2.3 | 47.3 | 6.2 |
| 3 3 −3 | 1.5059 | 61.53 | 2 | 217.5 | 5.4 | 103.6 | 29.8 |
| 0 2 7 | 1.5014 | 61.74 | 2 | 48.0 | 0.3 | 74.2 | 15.2 |
| 1 −6 0 | 1.4975 | 61.91 | 2 | 156.8 | 2.8 | 48.2 | 6.4 |
| 0 3 7 | 1.4944 | 62.05 | 2 | 128.6 | 1.8 | 105.6 | 30.6 |
| 3 0 −5 | 1.4703 | 63.19 | 2 | 128.7 | 1.8 | 53.6 | 7.7 |
| 0 5 −3 | 1.4383 | 64.77 | 2 | 115.1 | 1.3 | 49.8 | 6.4 |
| 2 −4 3 | 1.4370 | 64.83 | 2 | 101.8 | 1.1 | 75.1 | 14.5 |
| 1 1 7 | 1.4338 | 64.99 | 2 | 137.7 | 1.9 | 49.5 | 6.3 |
| 1 7 3 | 1.4301 | 65.18 | 2 | 95.3 | 0.9 | 46.8 | 5.6 |
| −2 6 3 | 1.4258 | 65.40 | 2 | 64.3 | 0.4 | 56.3 | 8.1 |
| −2 6 1 | 1.4128 | 66.08 | 2 | 107.1 | 1.1 | 52.5 | 6.9 |
| 0 0 7 | 1.4106 | 66.20 | 2 | 63.8 | 0.4 | 56.7 | 8.0 |
| 0 6 6 | 1.4062 | 66.43 | 2 | 96.9 | 0.9 | 69.6 | 12.1 |
| −4 3 1 | 1.4062 | 66.43 | 2 | 68.5 | 0.5 | 54.2 | 7.3 |
| 3 −2 4 | 1.4028 | 66.62 | 2 | 183.1 | 3.2 | 78.1 | 15.1 |
| −3 5 1 | 1.3958 | 66.99 | 2 | 94.3 | 0.8 | 46.8 | 5.4 |
| −3 5 3 | 1.3896 | 67.33 | 2 | 108.8 | 1.1 | 59.7 | 8.7 |
| 3 6 3 | 1.3802 | 67.85 | 2 | 93.2 | 0.8 | 133.9 | 43.3 |
| 4 −1 3 | 1.3784 | 67.95 | 2 | 121.4 | 1.4 | 76.2 | 14.0 |
| −4 1 4 | 1.3727 | 68.27 | 2 | 145.1 | 1.9 | 52.0 | 6.5 |
| 3 4 −3 | 1.3709 | 68.38 | 2 | 72.2 | 0.5 | 97.0 | 22.5 |
| 3 3 −4 | 1.3694 | 68.46 | 2 | 162.8 | 2.4 | 124.8 | 37.2 |
| −4 3 3 | 1.3623 | 68.87 | 2 | 154.1 | 2.1 | 94.5 | 21.1 |
| 3 −5 0 | 1.3587 | 69.07 | 2 | 176.5 | 2.8 | 78.0 | 14.3 |
| 3 6 4 | 1.3436 | 69.97 | 2 | 63.2 | 0.3 | 74.4 | 12.8 |

## Limits

As a test, six supercells were drawn from the harmonic phonons' own distribution of displacements, with zero-point motion. This is the rms force that the harmonic constants miss in them, as a share of the whole, at the first of 100, 300 and 600 K where it passes 40%. The test's supercell is smaller than the phonons', and has harmonic constants of its own. A large share need not shift an element's mean frequency much.

| T (K) | All atoms of F1 | O | F | Mg | Zn | Sn |
| --- | --- | --- | --- | --- | --- | --- |
| 300 | 39% | 29% | 40% | 32% | 45% | 43% |
| 600 | 56% | 39% | 56% | 42% | 60% | 67% |

Texture, absorption, anomalous scattering and diffuse scattering are left out. Each ordering is periodic, so lines that come only from its order would be weaker, broader or absent in a disordered sample. In F1 56% of the rms force at 600 K isn't harmonic, so its values at that temperature and above are rough. For Zn in F1 45% of the rms force isn't harmonic at 300 K, so that element's motion is rough from there. No separate long-range electric term is added to the phonons, so the splitting of longitudinal from transverse optical modes is missing at Γ and rough near it.


The expansion behind the warm cell proved to hang on the size of the strains used to find it, so that cell and its lines' angles
  are rough.